# Field gradients and hyperfine fields at the nuclei: NaCuAgAuO2, polymorph F1 (part 2 of 2)

Calculated with VASP (r²SCAN) and our DFT code (r²SCAN).

The nominal charges in NaCuAgAuO2 are Na +1, Cu +1, Ag +1, Au +1 and O -2.

## NaCuAgAuO2, polymorph F1, ordering F1-19

In r²SCAN, every nucleus was given a gyromagnetic ratio of 1 MHz/T, so a coupling in MHz, times half of the cell's moment of 2.733 μB, is a field in tesla.

```
Fermi contact (isotropic) hyperfine coupling parameter (MHz)
 -------------------------------------------------------------
  ion      A_pw      A_1PS     A_1AE     A_1c      A_tot
 -------------------------------------------------------------
   1       1.258     1.257     6.283    -1.013     6.284
   2      -0.019    -0.019    -0.149     0.012    -0.149
   3       0.002     0.002     0.023    -0.001     0.023
   4       1.269     1.268     6.126    -1.034     6.127
   5       1.300     1.299     6.107    -1.070     6.107
   6      -0.000    -0.000    -0.001     0.000    -0.001
   7      -0.017    -0.017    -0.143     0.011    -0.143
   8       1.222     1.221     6.135    -0.982     6.136
   9       1.260     1.259     6.327    -1.013     6.328
  10      -0.019    -0.019    -0.150     0.012    -0.150
  11       0.002     0.002     0.026    -0.001     0.026
  12       1.300     1.299     6.023    -1.075     6.024
  13       1.295     1.294     6.095    -1.066     6.096
  14       0.000     0.000     0.002    -0.000     0.002
  15      -0.015    -0.015    -0.127     0.009    -0.127
  16       1.266     1.265     6.364    -1.017     6.364
  17       0.026     0.026     0.727    -0.024     0.727
  18       0.026     0.026     0.725    -0.024     0.725
  19      -0.001    -0.000    -0.033     0.001    -0.033
  20      -0.000    -0.000    -0.027     0.001    -0.027
  21       0.026     0.026     0.729    -0.024     0.729
  22      -0.000    -0.000    -0.028     0.001    -0.028
  23       0.026     0.026     0.722    -0.024     0.722
  24      -0.001    -0.001    -0.034     0.001    -0.034
  25      -0.051    -0.051    -0.027     0.101    -0.027
  26       6.708     6.701     3.387   -13.343     3.394
  27       6.313     6.307     3.128   -12.561     3.134
  28      -0.039    -0.039     0.011     0.079     0.011
  29      -0.045    -0.045    -0.018     0.090    -0.018
  30       6.393     6.387     3.148   -12.719     3.154
  31      -0.022    -0.022     0.018     0.045     0.018
  32       5.869     5.863     2.874   -11.679     2.879
  33       0.020     0.020    -0.368    -0.025    -0.368
  34       0.021     0.021    -0.365    -0.026    -0.365
  35       0.010     0.010    -0.976    -0.018    -0.976
  36      -0.001    -0.001    -0.064     0.001    -0.064
  37       0.009     0.009    -1.412    -0.019    -1.412
  38       0.021     0.021    -0.047    -0.024    -0.047
  39       0.019     0.019     0.403    -0.018     0.403
  40       0.009     0.009    -1.802    -0.022    -1.802
  41       0.005     0.005    -3.944    -0.014    -3.945
  42       0.001     0.001     1.656     0.007     1.656
  43      -0.003    -0.003    -1.450    -0.007    -1.450
  44       0.001     0.001     1.371     0.006     1.371
  45      -0.003    -0.003     1.657     0.005     1.657
  46      -0.003    -0.003    -2.431    -0.011    -2.431
  47      -0.005    -0.005    -3.795    -0.017    -3.795
  48      -0.003    -0.003     4.320     0.016     4.320

Dipolar hyperfine coupling parameters (MHz)
 ---------------------------------------------------------------------
  ion      A_xx      A_yy      A_zz      A_xy      A_xz      A_yz
 ---------------------------------------------------------------------
   1      -0.825     2.067    -1.242     0.010    -0.015     0.090
   2       0.005    -0.020     0.015    -0.001     0.001    -0.006
   3      -0.015    -0.016     0.032    -0.002     0.001    -0.037
   4      -0.782     2.014    -1.232     0.213     0.013     0.320
   5      -0.791     2.098    -1.307     0.004     0.003     0.265
   6      -0.014    -0.019     0.033    -0.001     0.000    -0.034
   7       0.005    -0.016     0.012     0.001     0.000    -0.007
   8      -0.810     2.007    -1.197    -0.159    -0.047     0.049
   9      -0.818     2.052    -1.234     0.046    -0.013     0.050
  10       0.005    -0.020     0.015    -0.000     0.000    -0.006
  11      -0.017    -0.012     0.029     0.000    -0.001    -0.037
  12      -0.793     2.085    -1.292    -0.162    -0.007     0.356
  13      -0.789     2.115    -1.326     0.038     0.000     0.244
  14      -0.016    -0.017     0.033    -0.000    -0.000    -0.034
  15       0.002    -0.014     0.012    -0.003     0.000    -0.004
  16      -0.832     2.059    -1.227     0.223     0.010     0.126
  17       0.033     0.121    -0.154    -0.000     0.000    -0.018
  18       0.033     0.123    -0.156    -0.002     0.002    -0.021
  19      -0.011    -0.015     0.026     0.000    -0.000     0.011
  20      -0.011    -0.015     0.025     0.001     0.000     0.011
  21       0.033     0.121    -0.154     0.001    -0.000    -0.019
  22      -0.011    -0.015     0.026     0.000    -0.001     0.011
  23       0.033     0.123    -0.156     0.003    -0.002    -0.022
  24      -0.011    -0.015     0.026     0.000    -0.000     0.011
  25      -0.058    -0.059     0.117    -0.003    -0.001    -0.003
  26       6.020     5.714   -11.734     0.087    -0.108     1.826
  27       5.690     5.433   -11.123     0.045     0.016     1.607
  28      -0.047    -0.050     0.097    -0.002    -0.001     0.005
  29      -0.053    -0.055     0.108    -0.001    -0.000     0.001
  30       5.761     5.503   -11.264     0.029     0.015     1.628
  31      -0.030    -0.037     0.067    -0.003    -0.000     0.018
  32       5.298     5.033   -10.332     0.016     0.132     1.643
  33      -0.053     0.001     0.052    -0.025    -0.007    -0.092
  34      -0.054     0.030     0.025    -0.009     0.000    -0.080
  35      -0.071     0.064     0.007     0.024     0.004     0.065
  36      -0.002    -0.040     0.042     0.019     0.014     0.003
  37      -0.059     0.062    -0.003     0.014     0.012     0.063
  38      -0.042    -0.001     0.043     0.016    -0.001    -0.079
  39      -0.027    -0.023     0.050     0.008    -0.004    -0.079
  40      -0.066     0.064     0.001    -0.010     0.004     0.070
  41      -0.155     0.243    -0.088    -0.017    -0.015     0.240
  42      -0.003     0.028    -0.025    -0.016     0.005     0.025
  43      -0.026    -0.049     0.075    -0.006     0.032     0.021
  44       0.077     0.029    -0.106    -0.027     0.028     0.011
  45       0.030     0.006    -0.036     0.085     0.003     0.061
  46      -0.036    -0.050     0.086    -0.011     0.001     0.008
  47      -0.077    -0.024     0.101    -0.049    -0.020     0.031
  48       0.067     0.001    -0.068     0.064    -0.022     0.035
```

In LAK, every nucleus was given a gyromagnetic ratio of 1 MHz/T, so a coupling in MHz, times half of the cell's moment of 2.822 μB, is a field in tesla.

```
Fermi contact (isotropic) hyperfine coupling parameter (MHz)
 -------------------------------------------------------------
  ion      A_pw      A_1PS     A_1AE     A_1c      A_tot
 -------------------------------------------------------------
   1       1.189     1.186     6.468    -0.926     6.471
   2      -0.023    -0.023    -0.158     0.016    -0.158
   3       0.003     0.003     0.030    -0.001     0.030
   4       1.206     1.203     6.301    -0.954     6.305
   5       1.233     1.230     6.321    -0.983     6.325
   6       0.002     0.002     0.013    -0.001     0.013
   7      -0.022    -0.022    -0.157     0.015    -0.157
   8       1.148     1.145     6.289    -0.891     6.293
   9       1.192     1.189     6.508    -0.926     6.511
  10      -0.023    -0.023    -0.159     0.015    -0.159
  11       0.003     0.003     0.032    -0.002     0.032
  12       1.227     1.223     6.221    -0.982     6.224
  13       1.229     1.226     6.313    -0.980     6.316
  14       0.002     0.002     0.016    -0.001     0.016
  15      -0.020    -0.020    -0.139     0.013    -0.139
  16       1.182     1.179     6.486    -0.916     6.489
  17       0.032     0.033     0.766    -0.024     0.766
  18       0.032     0.033     0.759    -0.024     0.759
  19      -0.001    -0.001    -0.032     0.001    -0.031
  20      -0.001    -0.001    -0.025     0.001    -0.025
  21       0.032     0.033     0.768    -0.024     0.767
  22      -0.001    -0.001    -0.028     0.001    -0.028
  23       0.032     0.033     0.756    -0.024     0.755
  24      -0.001    -0.001    -0.032     0.001    -0.032
  25      -0.039    -0.039     0.035     0.080     0.035
  26       7.229     7.218     2.026   -14.396     2.037
  27       6.807     6.797     1.704   -13.559     1.715
  28      -0.031    -0.031     0.036     0.062     0.036
  29      -0.034    -0.034     0.039     0.069     0.039
  30       6.893     6.883     1.720   -13.731     1.730
  31      -0.014    -0.014     0.044     0.029     0.044
  32       6.284     6.274     1.600   -12.517     1.610
  33       0.015     0.015    -0.420    -0.020    -0.420
  34       0.017     0.017    -0.453    -0.022    -0.453
  35       0.006     0.006    -1.055    -0.013    -1.054
  36      -0.002    -0.002    -0.101     0.001    -0.101
  37       0.005     0.005    -1.335    -0.014    -1.335
  38       0.016     0.016    -0.022    -0.018    -0.022
  39       0.013     0.013     0.510    -0.011     0.511
  40       0.006     0.005    -1.840    -0.018    -1.840
  41       0.004     0.004    -3.969    -0.014    -3.969
  42       0.001     0.001     0.776     0.004     0.776
  43      -0.004    -0.004    -2.344    -0.011    -2.344
  44       0.002     0.002    -0.282    -0.000    -0.282
  45      -0.002    -0.002     1.305     0.004     1.305
  46      -0.004    -0.004    -2.733    -0.013    -2.733
  47      -0.005    -0.005    -6.193    -0.027    -6.193
  48      -0.003    -0.003     3.978     0.014     3.978

Dipolar hyperfine coupling parameters (MHz)
 ---------------------------------------------------------------------
  ion      A_xx      A_yy      A_zz      A_xy      A_xz      A_yz
 ---------------------------------------------------------------------
   1      -0.696     1.778    -1.083     0.005    -0.014     0.088
   2       0.007    -0.012     0.005    -0.001     0.000    -0.006
   3      -0.014    -0.011     0.025    -0.001     0.001    -0.029
   4      -0.703     1.754    -1.051     0.222     0.010     0.274
   5      -0.669     1.810    -1.141     0.002     0.004     0.228
   6      -0.013    -0.012     0.026    -0.001     0.000    -0.027
   7       0.007    -0.010     0.003     0.001     0.000    -0.006
   8      -0.714     1.750    -1.036    -0.175    -0.044     0.052
   9      -0.690     1.763    -1.073     0.043    -0.010     0.054
  10       0.007    -0.012     0.005    -0.000    -0.000    -0.006
  11      -0.016    -0.007     0.023     0.000    -0.001    -0.029
  12      -0.705     1.823    -1.119    -0.176    -0.010     0.313
  13      -0.670     1.828    -1.158     0.037     0.000     0.211
  14      -0.015    -0.011     0.025    -0.000    -0.000    -0.027
  15       0.005    -0.009     0.004    -0.002     0.000    -0.005
  16      -0.741     1.795    -1.054     0.229     0.018     0.127
  17       0.033     0.123    -0.156    -0.000     0.000    -0.019
  18       0.032     0.126    -0.158    -0.002     0.002    -0.022
  19      -0.010    -0.014     0.024     0.000    -0.000     0.012
  20      -0.010    -0.014     0.024     0.001     0.000     0.012
  21       0.033     0.123    -0.156     0.001    -0.000    -0.019
  22      -0.010    -0.014     0.024    -0.000    -0.001     0.012
  23       0.033     0.125    -0.158     0.003    -0.002    -0.023
  24      -0.010    -0.014     0.024     0.000    -0.000     0.012
  25      -0.044    -0.044     0.088    -0.003    -0.000     0.002
  26       6.093     5.788   -11.881     0.054    -0.113     1.816
  27       5.756     5.505   -11.261     0.040     0.017     1.591
  28      -0.036    -0.038     0.073    -0.002    -0.001     0.008
  29      -0.039    -0.041     0.080    -0.001    -0.000     0.005
  30       5.832     5.574   -11.406     0.023     0.010     1.615
  31      -0.020    -0.025     0.045    -0.002    -0.000     0.019
  32       5.332     5.076   -10.408     0.031     0.130     1.625
  33      -0.029    -0.006     0.035    -0.032    -0.009    -0.110
  34      -0.032     0.026     0.006    -0.017     0.006    -0.093
  35      -0.058     0.067    -0.009     0.023     0.001     0.091
  36      -0.012    -0.040     0.052     0.023     0.014     0.007
  37      -0.040     0.057    -0.017     0.007     0.010     0.080
  38      -0.023    -0.004     0.027     0.022     0.001    -0.101
  39      -0.001    -0.042     0.042     0.013    -0.008    -0.096
  40      -0.052     0.065    -0.013    -0.016     0.005     0.095
  41      -0.101     0.224    -0.123    -0.017    -0.014     0.302
  42      -0.018     0.045    -0.027    -0.039     0.013     0.045
  43      -0.035    -0.058     0.094    -0.005     0.041     0.034
  44       0.078     0.040    -0.118    -0.033     0.030     0.024
  45       0.018     0.013    -0.031     0.098    -0.002     0.071
  46      -0.048    -0.062     0.110    -0.005    -0.012     0.015
  47      -0.088    -0.014     0.102    -0.065    -0.029     0.055
  48       0.049    -0.002    -0.047     0.063    -0.022     0.054
```

At Au1, atom 41 of the table, the tensor's principal values are 56.92, 103.27 and -160.19 V/Å². As 1 V/Å² is 10²⁰ V/m², Vzz = -16.019×10²¹ V/m², and η = |5.692 − (10.327)|/16.019 = 0.29. Its coupling is C_Q = eQVzz/h = 0.02418 × (547) × (-16.019) = -211.871 MHz.

| Site | Atoms | Vzz (10²¹ V/m²) | η |
| --- | --- | --- | --- |
| O1 | 1 | -4.459 ± 0.291 | 0.83 ± 0.04 |
| O2 | 1 | -11.411 ± 0.490 | 0.29 ± 0.01 |
| O3 | 1 | -11.569 ± 0.451 | 0.24 ± <0.01 |
| O4 | 1 | -4.141 ± 0.014 | 0.59 ± 0.07 |
| O5 | 1 | +4.250 ± 0.266 | 0.50 ± 0.09 |
| O6 | 1 | -11.546 ± 0.444 | 0.25 ± <0.01 |
| O7 | 1 | -11.468 ± 0.492 | 0.28 ± 0.01 |
| O8 | 1 | -4.567 ± 0.256 | 0.85 ± 0.06 |
| O9 | 1 | -4.455 ± 0.292 | 0.82 ± 0.03 |
| O10 | 1 | -11.425 ± 0.493 | 0.29 ± 0.01 |
| O11 | 1 | -11.567 ± 0.452 | 0.24 ± <0.01 |
| O12 | 1 | +4.475 ± 0.179 | 0.27 ± 0.07 |
| O13 | 1 | +4.238 ± 0.250 | 0.53 ± 0.08 |
| O14 | 1 | -11.539 ± 0.445 | 0.25 ± <0.01 |
| O15 | 1 | -11.441 ± 0.489 | 0.29 ± 0.01 |
| O16 | 1 | -4.404 ± 0.259 | 0.94 ± 0.06 |
| Na1 | 1 | -1.216 ± 0.024 | 0.32 ± 0.13 |
| Na2 | 1 | -1.258 ± 0.024 | 0.37 ± 0.12 |
| Na3 | 1 | -1.187 ± 0.075 | 0.05 ± <0.01 |
| Na4 | 1 | -1.199 ± 0.074 | 0.03 ± <0.01 |
| Na5 | 1 | -1.219 ± 0.023 | 0.32 ± 0.13 |
| Na6 | 1 | -1.128 ± 0.073 | 0.20 ± 0.01 |
| Na7 | 1 | -1.253 ± 0.025 | 0.38 ± 0.13 |
| Na8 | 1 | -1.192 ± 0.075 | 0.04 ± <0.01 |
| Cu1 | 1 | -13.819 ± 1.685 | 0.27 ± 0.01 |
| Cu2 | 1 | -3.715 ± 0.333 | 0.37 ± 0.04 |
| Cu3 | 1 | -3.819 ± 0.386 | 0.33 ± 0.04 |
| Cu4 | 1 | -13.947 ± 1.701 | 0.27 ± 0.01 |
| Cu5 | 1 | -13.818 ± 1.684 | 0.27 ± 0.01 |
| Cu6 | 1 | -3.792 ± 0.365 | 0.32 ± 0.04 |
| Cu7 | 1 | -13.914 ± 1.697 | 0.27 ± 0.01 |
| Cu8 | 1 | -4.517 ± 0.607 | 0.30 ± 0.02 |
| Ag1 | 1 | -11.128 ± 1.781 | 0.05 ± 0.02 |
| Ag2 | 1 | -11.035 ± 1.794 | 0.21 ± <0.01 |
| Ag3 | 1 | -8.264 ± 1.490 | 0.01 ± 0.01 |
| Ag4 | 1 | -1.610 ± 0.314 | 0.23 ± 0.26 |
| Ag5 | 1 | -6.650 ± 1.213 | 0.74 ± <0.01 |
| Ag6 | 1 | -10.920 ± 1.727 | 0.05 ± 0.01 |
| Ag7 | 1 | -10.707 ± 1.704 | 0.16 ± 0.02 |
| Ag8 | 1 | -8.551 ± 1.558 | 0.09 ± 0.02 |
| Au1 | 1 | -16.019 ± 1.713 | 0.29 ± 0.02 |
| Au2 | 1 | -6.122 ± 0.216 | 0.51 ± 0.03 |
| Au3 | 1 | -6.042 ± 0.488 | 0.62 ± 0.08 |
| Au4 | 1 | -5.667 ± 0.197 | 0.66 ± 0.12 |
| Au5 | 1 | -6.240 ± 0.313 | 0.59 ± <0.01 |
| Au6 | 1 | -5.487 ± 0.321 | 0.45 ± 0.05 |
| Au7 | 1 | +2.968 ± 0.312 | 0.97 ± 0.12 |
| Au8 | 1 | -5.447 ± 0.198 | 0.30 ± <0.01 |

| Site | Nucleus | C_Q (MHz) | Lines with no applied or hyperfine field (MHz) |
| --- | --- | --- | --- |
| O1 | ¹⁷O | +2.76 ± 0.18 | 0.65, 0.75 |
| O2 | ¹⁷O | +7.06 ± 0.30 | 1.15, 2.08 |
| O3 | ¹⁷O | +7.16 ± 0.28 | 1.14, 2.12 |
| O4 | ¹⁷O | +2.56 ± 0.01 | 0.51, 0.73 |
| O5 | ¹⁷O | -2.63 ± 0.16 | 0.49, 0.76 |
| O6 | ¹⁷O | +7.15 ± 0.27 | 1.14, 2.12 |
| O7 | ¹⁷O | +7.10 ± 0.30 | 1.15, 2.10 |
| O8 | ¹⁷O | +2.83 ± 0.16 | 0.68, 0.77 |
| O9 | ¹⁷O | +2.76 ± 0.18 | 0.65, 0.75 |
| O10 | ¹⁷O | +7.07 ± 0.31 | 1.15, 2.09 |
| O11 | ¹⁷O | +7.16 ± 0.28 | 1.14, 2.12 |
| O12 | ¹⁷O | -2.77 ± 0.11 | 0.45, 0.82 |
| O13 | ¹⁷O | -2.62 ± 0.15 | 0.50, 0.75 |
| O14 | ¹⁷O | +7.14 ± 0.28 | 1.14, 2.12 |
| O15 | ¹⁷O | +7.08 ± 0.30 | 1.15, 2.09 |
| O16 | ¹⁷O | +2.73 ± 0.16 | 0.69, 0.73 |
| Na1 | ²³Na | -3.06 ± 0.06 | 1.55 |
| Na2 | ²³Na | -3.16 ± 0.06 | 1.62 |
| Na3 | ²³Na | -2.98 ± 0.19 | 1.49 |
| Na4 | ²³Na | -3.02 ± 0.19 | 1.51 |
| Na5 | ²³Na | -3.07 ± 0.06 | 1.56 |
| Na6 | ²³Na | -2.84 ± 0.18 | 1.43 |
| Na7 | ²³Na | -3.15 ± 0.06 | 1.61 |
| Na8 | ²³Na | -3.00 ± 0.19 | 1.50 |
| Cu1 | ⁶³Cu | +73.5 ± 9.0 | 37.2 |
| Cu2 | ⁶³Cu | +19.76 ± 1.77 | 10.11 |
| Cu3 | ⁶³Cu | +20.31 ± 2.05 | 10.34 |
| Cu4 | ⁶³Cu | +74.2 ± 9.1 | 37.6 |
| Cu5 | ⁶³Cu | +73.5 ± 9.0 | 37.2 |
| Cu6 | ⁶³Cu | +20.17 ± 1.94 | 10.26 |
| Cu7 | ⁶³Cu | +74.0 ± 9.0 | 37.5 |
| Cu8 | ⁶³Cu | +24.03 ± 3.23 | 12.19 |
| Au1 | ¹⁹⁷Au | -211.9 ± 22.7 | 107.4 |
| Au2 | ¹⁹⁷Au | -81.0 ± 2.9 | 42.2 |
| Au3 | ¹⁹⁷Au | -79.9 ± 6.5 | 42.4 |
| Au4 | ¹⁹⁷Au | -75.0 ± 2.6 | 40.1 |
| Au5 | ¹⁹⁷Au | -82.5 ± 4.1 | 43.6 |
| Au6 | ¹⁹⁷Au | -72.6 ± 4.3 | 37.5 |
| Au7 | ¹⁹⁷Au | +39.3 ± 4.1 | 22.5 |
| Au8 | ¹⁹⁷Au | -72.0 ± 2.6 | 36.6 |

A contact field is the valence coupling A_tot and the core's A_1c together. The table's values are r²SCAN's, but for its last column. At Cu2 the field is (3.394 + (-13.343)) × 1.366 = -13.59 T. A negative field opposes the cell's net magnetic moment. Moments are those inside a sphere round each atom.

| Site | Moment (μB) | Valence part (T) | Core part (T) | Contact field (T) | Largest dipolar part (T) | Contact field in LAK (T) |
| --- | --- | --- | --- | --- | --- | --- |
| O1 | +0.109 | +8.59 | -1.38 | +7.20 ± 0.62 | +2.83 | +7.82 |
| O2 | -0.001 | -0.20 | +0.02 | -0.19 ± 0.01 | -0.03 | -0.20 |
| O3 | +0.000 | +0.03 | +0.00 | +0.03 ± 0.01 | +0.07 | +0.04 |
| O4 | +0.110 | +8.37 | -1.41 | +6.96 ± 0.59 | +2.82 | +7.55 |
| O5 | +0.113 | +8.34 | -1.46 | +6.88 ± 0.66 | +2.89 | +7.54 |
| O6 | +0.000 | +0.00 | +0.00 | +0.00 ± 0.02 | +0.07 | +0.02 |
| O7 | -0.001 | -0.20 | +0.02 | -0.18 ± 0.02 | -0.02 | -0.20 |
| O8 | +0.106 | +8.38 | -1.34 | +7.04 ± 0.58 | +2.76 | +7.62 |
| O9 | +0.109 | +8.65 | -1.38 | +7.26 ± 0.62 | +2.81 | +7.88 |
| O10 | -0.001 | -0.20 | +0.02 | -0.19 ± 0.01 | -0.03 | -0.20 |
| O11 | +0.000 | +0.04 | +0.00 | +0.03 ± 0.01 | +0.07 | +0.04 |
| O12 | +0.113 | +8.23 | -1.47 | +6.76 ± 0.64 | +2.91 | +7.40 |
| O13 | +0.113 | +8.33 | -1.46 | +6.87 ± 0.66 | +2.91 | +7.53 |
| O14 | +0.000 | +0.00 | +0.00 | +0.00 ± 0.02 | +0.07 | +0.02 |
| O15 | -0.001 | -0.17 | +0.01 | -0.16 ± 0.02 | -0.02 | -0.18 |
| O16 | +0.109 | +8.69 | -1.39 | +7.31 ± 0.56 | +2.84 | +7.86 |
| Na1 | +0.005 | +0.99 | -0.03 | +0.96 ± 0.09 | -0.21 | +1.05 |
| Na2 | +0.005 | +0.99 | -0.03 | +0.96 ± 0.08 | -0.22 | +1.04 |
| Na3 | +0.000 | -0.05 | +0.00 | -0.04 ± <0.01 | +0.04 | -0.04 |
| Na4 | +0.000 | -0.04 | +0.00 | -0.04 ± <0.01 | +0.04 | -0.03 |
| Na5 | +0.005 | +1.00 | -0.03 | +0.96 ± 0.09 | -0.21 | +1.05 |
| Na6 | +0.000 | -0.04 | +0.00 | -0.04 ± <0.01 | +0.04 | -0.04 |
| Na7 | +0.005 | +0.99 | -0.03 | +0.95 ± 0.08 | -0.22 | +1.03 |
| Na8 | +0.000 | -0.05 | +0.00 | -0.05 ± <0.01 | +0.04 | -0.04 |
| Cu1 | -0.004 | -0.04 | +0.14 | +0.10 ± 0.06 | +0.16 | +0.16 |
| Cu2 | +0.481 | +4.64 | -18.23 | -13.59 ± 3.85 | -16.29 | -17.44 |
| Cu3 | +0.452 | +4.28 | -17.16 | -12.88 ± 3.83 | -15.41 | -16.71 |
| Cu4 | -0.003 | +0.02 | +0.11 | +0.12 ± 0.02 | +0.13 | +0.14 |
| Cu5 | -0.003 | -0.02 | +0.12 | +0.10 ± 0.05 | +0.15 | +0.15 |
| Cu6 | +0.458 | +4.31 | -17.38 | -13.07 ± 3.87 | -15.60 | -16.93 |
| Cu7 | -0.002 | +0.02 | +0.06 | +0.09 ± 0.02 | +0.10 | +0.10 |
| Cu8 | +0.420 | +3.93 | -15.96 | -12.02 ± 3.37 | -14.35 | -15.39 |
| Ag1 | +0.003 | -0.50 | -0.03 | -0.54 ± 0.08 | +0.17 | -0.62 |
| Ag2 | +0.003 | -0.50 | -0.04 | -0.53 ± 0.14 | +0.15 | -0.67 |
| Ag3 | +0.001 | -1.33 | -0.02 | -1.36 ± 0.15 | +0.15 | -1.51 |
| Ag4 | +0.000 | -0.09 | +0.00 | -0.09 ± 0.06 | -0.07 | -0.14 |
| Ag5 | +0.001 | -1.93 | -0.03 | -1.96 ± 0.05 | +0.14 | -1.90 |
| Ag6 | +0.003 | -0.06 | -0.03 | -0.10 ± 0.04 | +0.14 | -0.06 |
| Ag7 | +0.003 | +0.55 | -0.02 | +0.53 ± 0.18 | +0.14 | +0.71 |
| Ag8 | +0.001 | -2.46 | -0.03 | -2.49 ± 0.13 | +0.15 | -2.62 |
| Au1 | +0.001 | -5.39 | -0.02 | -5.41 ± 0.21 | +0.51 | -5.62 |
| Au2 | +0.000 | +2.26 | +0.01 | +2.27 ± 1.17 | +0.06 | +1.10 |
| Au3 | -0.001 | -1.98 | -0.01 | -1.99 ± 1.33 | +0.12 | -3.32 |
| Au4 | +0.000 | +1.87 | +0.01 | +1.88 ± 2.28 | -0.15 | -0.40 |
| Au5 | -0.001 | +2.26 | +0.01 | +2.27 ± 0.42 | +0.16 | +1.85 |
| Au6 | -0.001 | -3.32 | -0.02 | -3.34 ± 0.54 | +0.12 | -3.87 |
| Au7 | -0.001 | -5.18 | -0.02 | -5.21 ± 3.57 | +0.16 | -8.78 |
| Au8 | +0.000 | +5.90 | +0.02 | +5.92 ± 0.29 | +0.14 | +5.63 |

## NaCuO2, a competing phase

Within 0.02 Å its space group is C2/m, and its cell of 4 atoms has these vectors in Å, which fix x, y and z: a₁ = (0.0000, -2.7280, 0.0000); a₂ = (-3.1326, 1.3640, -0.0010); a₃ = (-0.0190, 1.3640, -5.1726). Each atom's number in VASP's tables for this cell (a supercell has its own), its site and its fractional coordinates are:

```
  1 O1    0.33502 0.39642 0.27362
  2 O1    0.66498 0.60358 0.72638
  3 Na1   0.50000 0.00000 0.00000
  4 Cu1   0.00000 0.50000 0.50000
```

| Site | Atoms in the cell | Neighbours (within 1.2 times either atom's nearest, as they are or scaled by covalent radii, with no atom but hydrogen between; a cation among anions lists only those) |
| --- | --- | --- |
| O1 | 2 | 2 Cu at 1.83 Å; 3 Na at 2.33–2.36 Å |
| Na1 | 1 | 6 O at 2.33–2.36 Å |
| Cu1 | 1 | 4 O at 1.83 Å |

The main run is in r²SCAN, on a 9×7×5 mesh of k-points. Its settings, its last cycles and its gradients are:

```
ENCUT = 600
LASPH = True
EDIFF = 8e-07
ISMEAR = 0
SIGMA = 0.03
METAGGA = R2SCAN
LEFG = True

       N       E                     dE             d eps       ncg     rms          rms(c)
DAV:   7    -0.311534695110E+02   -0.28402E-05   -0.63746E-06 11160   0.160E-01    0.288E-03
DAV:   8    -0.311534638907E+02    0.56202E-05   -0.97169E-07  8168   0.199E-02    0.168E-03
DAV:   9    -0.311534635720E+02    0.31874E-06   -0.20744E-07  5528   0.204E-02
   1 F= -.31153464E+02 E0= -.31153464E+02  d E =-.201626E-96

Electric field gradients (V/A^2)
---------------------------------------------------------------------
 ion       V_xx      V_yy      V_zz      V_xy      V_xz      V_yz
---------------------------------------------------------------------
   1    -106.683    67.711    38.972    -0.018    42.471    -0.000
   2    -106.683    67.711    38.972    -0.018    42.471    -0.000
   3      -8.946    15.949    -7.003    -0.000    -0.295    -0.000
   4    -115.796    51.931    63.865    -0.057    56.977    -0.012
```

For an error bar it is repeated in LAK, on a 9×7×5 mesh of k-points. Its settings, its last cycles and its gradients are:

```
ENCUT = 600
LASPH = True
EDIFF = 8e-07
ISMEAR = 0
SIGMA = 0.03
METAGGA = LAK
LEFG = True

       N       E                     dE             d eps       ncg     rms          rms(c)
DAV:   8    -0.399600256358E+01   -0.33851E-04   -0.31565E-06 11360   0.497E-02    0.262E-03
DAV:   9    -0.399599795397E+01    0.46096E-05   -0.21588E-07  6352   0.128E-02    0.175E-03
DAV:  10    -0.399599720350E+01    0.75047E-06   -0.11514E-07  5104   0.157E-02
   1 F= -.39959972E+01 E0= -.39959972E+01  d E =-.870670E-66

Electric field gradients (V/A^2)
---------------------------------------------------------------------
 ion       V_xx      V_yy      V_zz      V_xy      V_xz      V_yz
---------------------------------------------------------------------
   1    -101.166    64.656    36.510    -0.016    40.394     0.000
   2    -101.166    64.656    36.510    -0.016    40.394     0.000
   3      -9.007    15.276    -6.269    -0.000    -0.213    -0.000
   4    -129.501    57.931    71.571    -0.059    63.721    -0.010
```

At Cu1, atom 4 of the table, the tensor's principal values are 51.93, 80.41 and -132.34 V/Å². As 1 V/Å² is 10²⁰ V/m², Vzz = -13.234×10²¹ V/m², and η = |5.193 − (8.041)|/13.234 = 0.22. Its coupling is C_Q = eQVzz/h = 0.02418 × (-220) × (-13.234) = 70.400 MHz.

| Site | Atoms | Vzz (10²¹ V/m²) | η |
| --- | --- | --- | --- |
| O1 | 2 | -11.816 ± 0.602 | 0.15 ± 0.01 |
| Na1 | 1 | +1.595 ± 0.067 | 0.13 ± 0.05 |
| Cu1 | 1 | -13.234 ± 1.565 | 0.22 ± <0.01 |

| Site | Nucleus | C_Q (MHz) | Lines with no applied or hyperfine field (MHz) |
| --- | --- | --- | --- |
| O1 | ¹⁷O | +7.31 ± 0.37 | 1.12, 2.18 |
| Na1 | ²³Na | +4.01 ± 0.17 | 2.01 |
| Cu1 | ⁶³Cu | +70.4 ± 8.3 | 35.5 |

## AgAu, a competing phase

Within 0.02 Å its space group is P4/mmm, and its cell of 2 atoms has these vectors in Å, which fix x, y and z: a₁ = (2.8978, 0.0000, 0.0000); a₂ = (0.0000, 2.8978, 0.0000); a₃ = (0.0000, 0.0000, 4.0718). Each atom's number in VASP's tables for this cell (a supercell has its own), its site and its fractional coordinates are:

```
  1 Ag1   0.00000 0.00000 0.50000
  2 Au1   0.50000 0.50000 0.00000
```

| Site | Atoms in the cell | Neighbours (within 1.2 times either atom's nearest, as they are or scaled by covalent radii, with no atom but hydrogen between; a cation among anions lists only those) |
| --- | --- | --- |
| Ag1 | 1 | 8 Au at 2.89 Å; 4 Ag at 2.90 Å |
| Au1 | 1 | 8 Ag at 2.89 Å; 4 Au at 2.90 Å |

The main run is in r²SCAN, on a 14×14×10 mesh of k-points. Its settings, its last cycles and its gradients are:

```
ENCUT = 600
LASPH = True
EDIFF = 4e-07
ISMEAR = 0
SIGMA = 0.1
METAGGA = R2SCAN
LEFG = True

       N       E                     dE             d eps       ncg     rms          rms(c)
DAV:   7    -0.693092663120E+02   -0.87565E-05   -0.47964E-06 15476   0.435E-02    0.380E-03
DAV:   8    -0.693092667700E+02   -0.45796E-06   -0.24807E-07  8182   0.162E-02    0.124E-03
DAV:   9    -0.693092669364E+02   -0.16645E-06   -0.15985E-07  7130   0.852E-03
   1 F= -.69309267E+02 E0= -.69307643E+02  d E =-.324746E-02

Electric field gradients (V/A^2)
---------------------------------------------------------------------
 ion       V_xx      V_yy      V_zz      V_xy      V_xz      V_yz
---------------------------------------------------------------------
   1      10.648    10.648   -21.295    -0.000    -0.000     0.000
   2     -29.535   -29.535    59.069     0.000     0.000     0.000
```

For an error bar it is repeated in LAK, on a 14×14×10 mesh of k-points. Its settings, its last cycles and its gradients are:

```
ENCUT = 600
LASPH = True
EDIFF = 4e-07
ISMEAR = 0
SIGMA = 0.1
METAGGA = LAK
LEFG = True

       N       E                     dE             d eps       ncg     rms          rms(c)
DAV:   9     0.856487107367E+02   -0.31553E-05   -0.14605E-06 12612   0.214E-02    0.194E-03
DAV:  10     0.856487085950E+02   -0.21417E-05   -0.18656E-07  6894   0.127E-02    0.859E-04
DAV:  11     0.856487086769E+02    0.81855E-07   -0.97634E-08  6654   0.705E-03
   1 F= 0.85648709E+02 E0= 0.85650318E+02  d E =-.321922E-02

Electric field gradients (V/A^2)
---------------------------------------------------------------------
 ion       V_xx      V_yy      V_zz      V_xy      V_xz      V_yz
---------------------------------------------------------------------
   1      12.024    12.024   -24.049    -0.000    -0.000     0.000
   2     -30.277   -30.277    60.554    -0.000    -0.000    -0.000
```

At Au1, atom 2 of the table, the tensor's principal values are -29.54, -29.54 and 59.07 V/Å². As 1 V/Å² is 10²⁰ V/m², Vzz = 5.907×10²¹ V/m², and η = |-2.954 − (-2.954)|/5.907 = 0.00. Its coupling is C_Q = eQVzz/h = 0.02418 × (547) × (5.907) = 78.127 MHz.

| Site | Atoms | Vzz (10²¹ V/m²) | η |
| --- | --- | --- | --- |
| Ag1 | 1 | -2.130 ± 0.275 | 0.00 ± <0.01 |
| Au1 | 1 | +5.907 ± 0.149 | 0.00 ± <0.01 |

| Site | Nucleus | C_Q (MHz) | Lines with no applied or hyperfine field (MHz) |
| --- | --- | --- | --- |
| Au1 | ¹⁹⁷Au | +78.1 ± 2.0 | 39.1 |

## Pictures

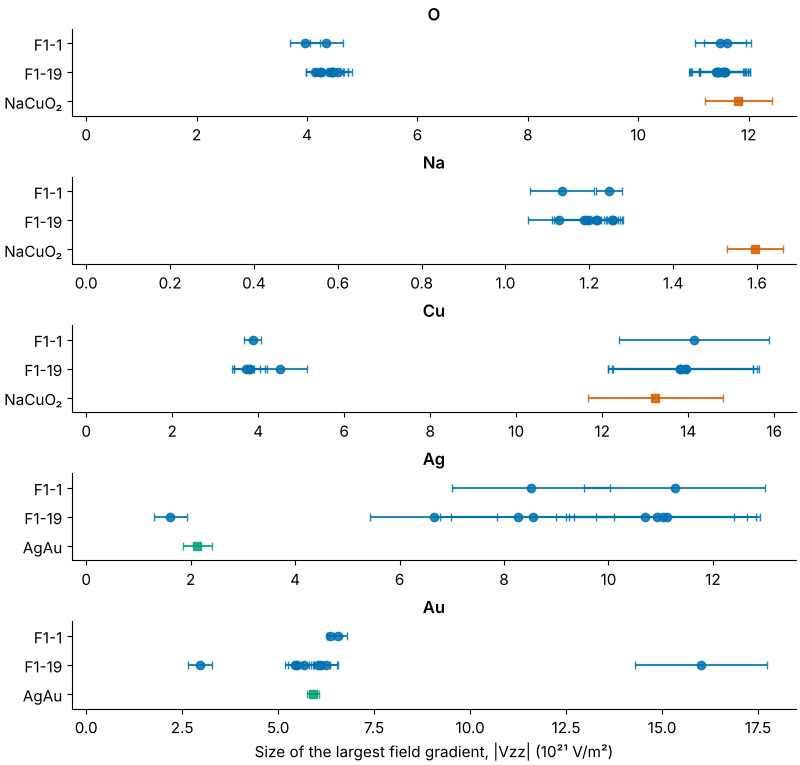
The size of the largest principal field gradient, |Vzz|, at each site of NaCuAgAuO2 (F1), as circles, and of its competing phases, as squares, in VASP's r²SCAN. A bar is the change to LAK. Each element has its own scale.

## Wall times

Each is the whole time from the start to the converged result. Like runs can differ several times over from one machine to another.

```
VASP, r²SCAN, field gradients and hyperfine couplings with parallel spins, NaCuAgAuO2 (F1-1), 24 atoms, 600 eV, 15×7×3 k-points: 26.0 min on 60 virtual CPU cores (AMD EPYC)
VASP, LAK, field gradients and hyperfine couplings with parallel spins, NaCuAgAuO2 (F1-1), 24 atoms, 600 eV, 15×7×3 k-points: 57.1 min on 60 virtual CPU cores (AMD EPYC)
VASP, r²SCAN, field gradients and hyperfine couplings with parallel spins, NaCuAgAuO2 (F1-19), 48 atoms, 600 eV, 5×4×2 k-points: 62.8 min on 60 virtual CPU cores (Intel(R) Xeon(R) Processor)
VASP, LAK, field gradients and hyperfine couplings with parallel spins, NaCuAgAuO2 (F1-19), 48 atoms, 600 eV, 5×4×2 k-points: 76.4 min on 60 virtual CPU cores (AMD EPYC)
VASP, r²SCAN, field gradients, NaCuO2, 4 atoms, 600 eV, 9×7×5 k-points: 0.53 min on 16 virtual CPU cores (AMD EPYC)
VASP, LAK, field gradients, NaCuO2, 4 atoms, 600 eV, 9×7×5 k-points: 0.73 min on 16 virtual CPU cores (AMD EPYC)
VASP, r²SCAN, field gradients, AgAu, 2 atoms, 600 eV, 14×14×10 k-points: 0.33 min on 16 virtual CPU cores (AMD EPYC)
VASP, LAK, field gradients, AgAu, 2 atoms, 600 eV, 14×14×10 k-points: 0.75 min on 16 virtual CPU cores (AMD EPYC)
```

## Warnings and later runs

These are from the report's output for this calculation, and apply here too.

Warning: VASP freezes the atoms' inner shells, so their response is missing from its field gradients, and from their ±. In tests with a second program, our DFT code, freezing them usually left the gradients too small at Ag, often by more than such a ±. Any quadrupole coupling, splitting or resonance there would share that error.

Further known sources of error: the PAW files or their frozen cores.
